# Infrared spectrum and reflectivity: Ra2HoIn2I13, polymorph S1

The nominal charges in Ra2HoIn2I13 are Ra +2, Ho +3, In +3 and I -1.

## The lines

A vibration absorbs infrared light if it moves charge. Its dipole p is the sum over the atoms of the Born charge times the mass-weighted eigenvector over the root of the mass. The modes are from r²SCAN+rVV10 and the Born charges from r²SCAN, both in our DFT code. A line's strength, averaged over directions, is 974.88 |p|² in km/mol of cells, with p in e/√amu. For the strongest, at 144 cm⁻¹ (A′), that is 974.88 × 0.31516 = 307.2 km/mol, or 153.6 for each of the cell's 2 formula units.

The log of the vibrations tells of the 4f electrons.

| cm⁻¹ | µm | Symmetry | Strength (km/mol per formula unit) | Share of all (%) | Share along x, y, z (%) | Kinetic energy and motion |
| --- | --- | --- | --- | --- | --- | --- |
| 10.9 | 916.9 | A′ (⊥ b) | 0.297 | 0.0 | 8 3 89 | I 86% |
| 12.2 | 822.6 | A″ (∥ b) | 0.0002 | 0.0 | 28 72 0 | I 72% |
| 13.9 | 721.9 | A″ (∥ b) | 0.0787 | 0.0 | 28 72 0 | I 83% |
| 15.2 | 657.5 | A′ (⊥ b) | 0.118 | 0.0 | 50 19 30 | I 60%, Ra 31% |
| 18.5 | 541.9 | A″ (∥ b) | 0.455 | 0.0 | 28 72 0 | I 71%, Ra 16% |
| 19.1 | 523.2 | A′ (⊥ b) | 1.60 | 0.1 | 20 8 72 | I 74% |
| 21.0 | 477.1 | A″ (∥ b) | 0.114 | 0.0 | 28 72 0 | I 65%, Ra 24% |
| 22.0 | 454.7 | A′ (⊥ b) | 2.53 | 0.2 | 19 7 73 | I 77% |
| 24.5 | 408.6 | A″ (∥ b) | 0.0770 | 0.0 | 28 72 0 | I 80% |
| 24.9 | 401.5 | A′ (⊥ b) | 1.60 | 0.1 | 58 22 20 | I 77% |
| 26.0 | 385.2 | A″ (∥ b) | 0.955 | 0.1 | 28 72 0 | I 85% |
| 27.1 | 369.0 | A″ (∥ b) | 0.166 | 0.0 | 28 72 0 | I 69%, Ra 18% |
| 28.1 | 355.6 | A′ (⊥ b) | 0.542 | 0.0 | 8 3 90 | I 58%, Ra 35% |
| 28.7 | 348.5 | A′ (⊥ b) | 1.03 | 0.1 | 62 24 15 | I 75% |
| 29.5 | 338.4 | A′ (⊥ b) | 0.303 | 0.0 | 35 14 51 | I 87% |
| 31.1 | 321.6 | A″ (∥ b) | 1.85 | 0.2 | 28 72 0 | I 67%, Ra 21% |
| 31.7 | 315.3 | A′ (⊥ b) | 0.711 | 0.1 | 71 28 1 | I 71%, Ra 21% |
| 33.3 | 300.7 | A″ (∥ b) | 1.66 | 0.1 | 28 72 0 | I 71%, Ra 20% |
| 34.8 | 287.1 | A″ (∥ b) | 0.286 | 0.0 | 28 72 0 | I 64%, Ra 26% |
| 35.1 | 285.1 | A′ (⊥ b) | 0.0516 | 0.0 | 72 28 0 | I 75% |
| 35.9 | 278.4 | A″ (∥ b) | 0.359 | 0.0 | 28 72 0 | I 73% |
| 36.2 | 276.6 | A′ (⊥ b) | 0.206 | 0.0 | 62 24 14 | I 72% |
| 37.5 | 266.4 | A″ (∥ b) | 1.26 | 0.1 | 28 72 0 | I 90% |
| 38.7 | 258.7 | A″ (∥ b) | 0.753 | 0.1 | 28 72 0 | I 76% |
| 39.0 | 256.5 | A′ (⊥ b) | 3.82 | 0.3 | 7 3 91 | I 77% |
| 39.5 | 252.9 | A′ (⊥ b) | 2.00 | 0.2 | 22 9 69 | I 82% |
| 40.2 | 248.8 | A″ (∥ b) | 0.0015 | 0.0 | 28 72 0 | I 84% |
| 41.1 | 243.3 | A′ (⊥ b) | 3.04 | 0.3 | 0 0 100 | I 78% |
| 41.5 | 241.2 | A″ (∥ b) | 0.0337 | 0.0 | 28 72 0 | I 70%, Ra 18% |
| 42.2 | 237.1 | A′ (⊥ b) | 2.58 | 0.2 | 23 9 68 | I 84% |
| 43.1 | 232.3 | A″ (∥ b) | 5.87 | 0.5 | 28 72 0 | I 77% |
| 43.1 | 232.0 | A′ (⊥ b) | 1.17 | 0.1 | 1 0 98 | I 76% |
| 45.7 | 218.7 | A′ (⊥ b) | 0.0781 | 0.0 | 1 0 99 | I 72%, In 16% |
| 46.7 | 214.2 | A″ (∥ b) | 1.16 | 0.1 | 28 72 0 | I 78% |
| 47.1 | 212.1 | A″ (∥ b) | 3.05 | 0.3 | 28 72 0 | I 70% |
| 48.3 | 207.1 | A″ (∥ b) | 5.35 | 0.5 | 28 72 0 | I 67%, In 16% |
| 48.6 | 205.8 | A′ (⊥ b) | 1.38 | 0.1 | 13 5 82 | I 74% |
| 50.2 | 199.1 | A′ (⊥ b) | 4.74 | 0.4 | 19 7 74 | I 74%, Ra 17% |
| 50.6 | 197.6 | A″ (∥ b) | 0.0260 | 0.0 | 28 72 0 | I 81% |
| 50.9 | 196.4 | A′ (⊥ b) | 0.932 | 0.1 | 50 19 30 | I 83% |
| 53.0 | 188.8 | A″ (∥ b) | 1.37 | 0.1 | 28 72 0 | I 76% |
| 53.3 | 187.6 | A′ (⊥ b) | 7.56 | 0.7 | 48 19 33 | I 79% |
| 53.9 | 185.6 | A′ (⊥ b) | 2.02 | 0.2 | 0 0 99 | I 66%, Ra 24% |
| 54.1 | 184.8 | A″ (∥ b) | 0.130 | 0.0 | 28 72 0 | I 82% |
| 55.0 | 181.8 | A″ (∥ b) | 1.43 | 0.1 | 28 72 0 | I 73% |
| 55.3 | 180.7 | A′ (⊥ b) | 7.96 | 0.7 | 18 7 75 | I 71%, In 19% |
| 55.8 | 179.2 | A″ (∥ b) | 0.314 | 0.0 | 28 72 0 | I 70% |
| 56.1 | 178.3 | A′ (⊥ b) | 0.981 | 0.1 | 15 6 79 | I 87% |
| 56.3 | 177.7 | A″ (∥ b) | 4.33 | 0.4 | 28 72 0 | I 75% |
| 58.5 | 171.0 | A′ (⊥ b) | 2.47 | 0.2 | 51 20 29 | I 84% |
| 59.0 | 169.5 | A″ (∥ b) | 1.09 | 0.1 | 28 72 0 | I 77% |
| 60.2 | 166.0 | A″ (∥ b) | 0.0531 | 0.0 | 28 72 0 | I 77% |
| 61.3 | 163.3 | A′ (⊥ b) | 1.70 | 0.1 | 1 0 98 | I 86% |
| 63.3 | 158.0 | A″ (∥ b) | 3.68 | 0.3 | 28 72 0 | I 82% |
| 63.4 | 157.8 | A″ (∥ b) | 0.0376 | 0.0 | 28 72 0 | I 85% |
| 63.4 | 157.6 | A′ (⊥ b) | 6.37 | 0.5 | 4 1 95 | I 77% |
| 64.6 | 154.9 | A′ (⊥ b) | 7.50 | 0.6 | 39 15 46 | I 75%, Ra 17% |
| 67.0 | 149.3 | A″ (∥ b) | 0.241 | 0.0 | 28 72 0 | I 90% |
| 68.4 | 146.3 | A″ (∥ b) | 0.757 | 0.1 | 28 72 0 | I 70%, Ra 18% |
| 68.6 | 145.7 | A′ (⊥ b) | 3.70 | 0.3 | 72 28 0 | I 80% |
| 70.4 | 142.0 | A′ (⊥ b) | 11.2 | 1.0 | 9 3 88 | I 60%, Ra 35% |
| 71.0 | 140.8 | A″ (∥ b) | 0.157 | 0.0 | 28 72 0 | I 87% |
| 71.3 | 140.3 | A″ (∥ b) | 4.09 | 0.4 | 28 72 0 | I 67%, Ra 30% |
| 73.1 | 136.8 | A′ (⊥ b) | 5.34 | 0.5 | 34 13 53 | I 74%, Ra 23% |
| 73.6 | 135.8 | A′ (⊥ b) | 40.8 | 3.5 | 62 24 14 | I 70%, Ra 27% |
| 74.9 | 133.4 | A′ (⊥ b) | 34.8 | 3.0 | 47 18 35 | I 78% |
| 75.9 | 131.8 | A′ (⊥ b) | 32.3 | 2.8 | 5 2 94 | I 68%, Ra 24% |
| 76.1 | 131.3 | A″ (∥ b) | 0.522 | 0.0 | 28 72 0 | I 75%, Ra 22% |
| 79.5 | 125.7 | A′ (⊥ b) | 43.7 | 3.8 | 53 20 27 | I 67%, Ra 27% |
| 79.6 | 125.6 | A″ (∥ b) | 18.7 | 1.6 | 28 72 0 | I 78%, Ra 17% |
| 80.8 | 123.7 | A″ (∥ b) | 32.0 | 2.8 | 28 72 0 | I 78%, Ra 17% |
| 82.6 | 121.0 | A′ (⊥ b) | 15.9 | 1.4 | 31 12 57 | I 71%, Ra 26% |
| 82.9 | 120.6 | A″ (∥ b) | 4.57 | 0.4 | 28 72 0 | I 64%, Ra 34% |
| 85.2 | 117.4 | A′ (⊥ b) | 5.23 | 0.5 | 30 11 59 | I 91% |
| 85.8 | 116.5 | A″ (∥ b) | 45.2 | 3.9 | 28 72 0 | I 77%, Ra 20% |
| 85.9 | 116.4 | A′ (⊥ b) | 16.4 | 1.4 | 21 8 71 | I 78%, Ra 19% |
| 87.9 | 113.8 | A″ (∥ b) | 1.51 | 0.1 | 28 72 0 | I 65%, Ra 35% |
| 100.6 | 99.4 | A′ (⊥ b) | 0.396 | 0.0 | 1 0 99 | I 95% |
| 101.6 | 98.4 | A″ (∥ b) | 0.332 | 0.0 | 28 72 0 | I 92% |
| 106.7 | 93.8 | A′ (⊥ b) | 1.82 | 0.2 | 48 19 33 | I 97% |
| 111.0 | 90.1 | A″ (∥ b) | 1.57 | 0.1 | 28 72 0 | I 96% |
| 119.6 | 83.6 | A″ (∥ b) | 0.935 | 0.1 | 28 72 0 | I 96% |
| 123.8 | 80.8 | A′ (⊥ b) | 2.06 | 0.2 | 34 13 53 | I 95% |
| 131.3 | 76.1 | A″ (∥ b) | 0.0712 | 0.0 | 28 72 0 | I 96% |
| 131.7 | 75.9 | A′ (⊥ b) | 12.7 | 1.1 | 58 22 19 | I 97%; stretches In–I |
| 133.9 | 74.7 | A′ (⊥ b) | 9.23 | 0.8 | 18 7 75 | I 96% |
| 134.8 | 74.2 | A″ (∥ b) | 0.766 | 0.1 | 28 72 0 | I 99% |
| 140.2 | 71.3 | A″ (∥ b) | 0.362 | 0.0 | 28 72 0 | I 53%, Ho 46% |
| 142.9 | 70.0 | A′ (⊥ b) | 119 | 10.3 | 60 23 17 | I 52%, Ho 44% |
| 144.2 | 69.3 | A′ (⊥ b) | 154 | 13.3 | 24 9 67 | I 51%, Ho 45% |
| 146.8 | 68.1 | A″ (∥ b) | 101 | 8.7 | 28 72 0 | Ho 50%, I 48% |
| 147.2 | 67.9 | A′ (⊥ b) | 10.7 | 0.9 | 72 28 0 | Ho 51%, I 47% |
| 149.2 | 67.0 | A″ (∥ b) | 1.18 | 0.1 | 28 72 0 | I 49%, Ho 43% |
| 151.3 | 66.1 | A″ (∥ b) | 2.43 | 0.2 | 28 72 0 | I 53%, In 44%; stretches In–I |
| 151.6 | 66.0 | A′ (⊥ b) | 34.0 | 2.9 | 46 18 36 | I 51%, In 43%; stretches In–I |
| 163.1 | 61.3 | A′ (⊥ b) | 26.2 | 2.3 | 35 14 51 | I 48%, In 47%; stretches In–I |
| 163.4 | 61.2 | A″ (∥ b) | 1.59 | 0.1 | 28 72 0 | I 47%, In 44%; stretches In–I |
| 178.5 | 56.0 | A″ (∥ b) | 83.4 | 7.2 | 28 72 0 | In 57%, I 42%; stretches In–I |
| 178.8 | 55.9 | A′ (⊥ b) | 1.42 | 0.1 | 38 15 47 | In 58%, I 42%; stretches In–I |
| 187.0 | 53.5 | A′ (⊥ b) | 49.1 | 4.2 | 27 10 63 | In 55%, I 44%; stretches In–I |
| 189.0 | 52.9 | A″ (∥ b) | 0.208 | 0.0 | 28 72 0 | In 56%, I 44%; stretches In–I |
| 198.6 | 50.4 | A′ (⊥ b) | 0.563 | 0.0 | 69 26 5 | In 60%, I 40%; stretches In–I |
| 199.0 | 50.2 | A″ (∥ b) | 54.1 | 4.7 | 28 72 0 | In 60%, I 39%; stretches In–I |
| 203.8 | 49.1 | A′ (⊥ b) | 71.5 | 6.2 | 5 2 92 | In 61%, I 39%; stretches In–I |
| 208.0 | 48.1 | A″ (∥ b) | 0.0366 | 0.0 | 28 72 0 | In 62%, I 38%; stretches In–I |

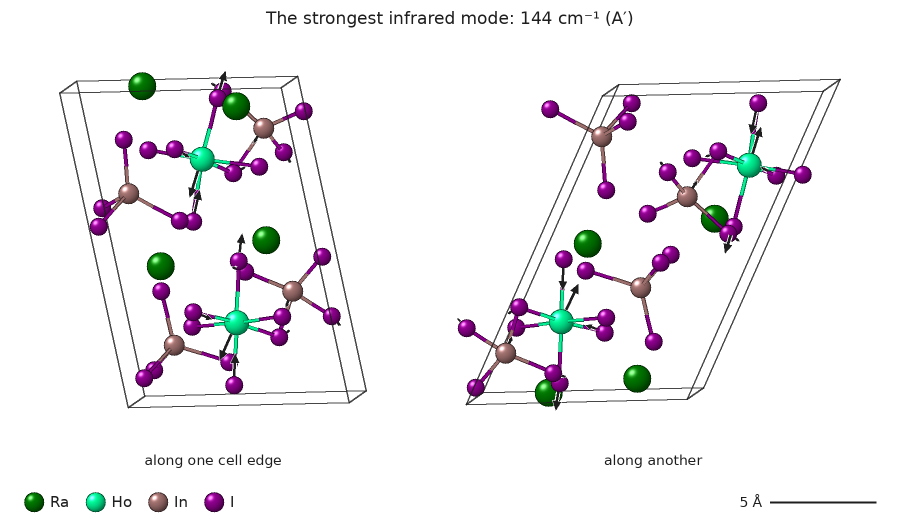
The strongest infrared mode of polymorph S1 of Ra2HoIn2I13, at 144 cm⁻¹ (A′). Its kinetic energy and motion: I 51%, Ho 45%. The arrows give the atoms' displacements, much enlarged and seen along two edges of the cell. Those under 15% of the largest are left out.

## The spectrum

A line's oscillator tensor is S(αβ) = 4π(e²/4πε₀) p(α) p(β)/V, with e²/4πε₀ = 14.400 eV Å and V = 1675.95 Å³, times 521.47² to put it in cm⁻². With ε∞, from the permittivity's run, in the last row:

| cm⁻¹ | S xx | yy | zz | yz | xz | xy |
| --- | --- | --- | --- | --- | --- | --- |
| 10.9 | 1 | 1 | 16 | 3 | -5 | -1 |
| 12.2 | 0 | 0 | 0 | 0 | 0 | 0 |
| 13.9 | 1 | 3 | 0 | 0 | 0 | 2 |
| 15.2 | 4 | 1 | 2 | 2 | -3 | -2 |
| 18.5 | 8 | 20 | 0 | 0 | 0 | 12 |
| 19.1 | 20 | 8 | 69 | 23 | -37 | -12 |
| 21.0 | 2 | 5 | 0 | 0 | 0 | 3 |
| 22.0 | 29 | 11 | 112 | 36 | -57 | -18 |
| 24.5 | 1 | 3 | 0 | 0 | 0 | 2 |
| 24.9 | 55 | 21 | 20 | -20 | 33 | -34 |
| 26.0 | 16 | 42 | 0 | 0 | 0 | 26 |
| 27.1 | 3 | 7 | 0 | 0 | 0 | 4 |
| 28.1 | 2 | 1 | 29 | 5 | -8 | -2 |
| 28.7 | 38 | 15 | 9 | 12 | -19 | -24 |
| 29.5 | 6 | 2 | 9 | -5 | 8 | -4 |
| 31.1 | 31 | 80 | 0 | 0 | 0 | 50 |
| 31.7 | 31 | 12 | 0 | -2 | 4 | -19 |
| 33.3 | 28 | 72 | 0 | 0 | 0 | 45 |
| 34.8 | 5 | 12 | 0 | 0 | 0 | 8 |
| 35.1 | 2 | 1 | 0 | 0 | 0 | -1 |
| 35.9 | 6 | 16 | 0 | 0 | 0 | 10 |
| 36.2 | 8 | 3 | 2 | 2 | -4 | -5 |
| 37.5 | 21 | 55 | 0 | 0 | 0 | 34 |
| 38.7 | 13 | 33 | 0 | 0 | 0 | 20 |
| 39.0 | 15 | 6 | 209 | -35 | 56 | -9 |
| 39.5 | 27 | 10 | 83 | 30 | -47 | -17 |
| 40.2 | 0 | 0 | 0 | 0 | 0 | 0 |
| 41.1 | 0 | 0 | 182 | 5 | -8 | 0 |
| 41.5 | 1 | 1 | 0 | 0 | 0 | 1 |
| 42.2 | 36 | 14 | 105 | 38 | -62 | -22 |
| 43.1 | 98 | 255 | 0 | 0 | 0 | 158 |
| 43.1 | 1 | 0 | 69 | -5 | 8 | -1 |
| 45.7 | 0 | 0 | 5 | 0 | 0 | 0 |
| 46.7 | 19 | 50 | 0 | 0 | 0 | 31 |
| 47.1 | 51 | 133 | 0 | 0 | 0 | 82 |
| 48.3 | 90 | 233 | 0 | 0 | 0 | 144 |
| 48.6 | 11 | 4 | 68 | -17 | 27 | -7 |
| 50.2 | 55 | 21 | 210 | -66 | 107 | -34 |
| 50.6 | 0 | 1 | 0 | 0 | 0 | 1 |
| 50.9 | 28 | 11 | 17 | -14 | 22 | -18 |
| 53.0 | 23 | 59 | 0 | 0 | 0 | 37 |
| 53.3 | 219 | 84 | 152 | 113 | -183 | -136 |
| 53.9 | 1 | 0 | 121 | -5 | 8 | 0 |
| 54.1 | 2 | 6 | 0 | 0 | 0 | 3 |
| 55.0 | 24 | 62 | 0 | 0 | 0 | 39 |
| 55.3 | 88 | 34 | 358 | 110 | -177 | -55 |
| 55.8 | 5 | 14 | 0 | 0 | 0 | 8 |
| 56.1 | 9 | 3 | 47 | 13 | -20 | -5 |
| 56.3 | 73 | 188 | 0 | 0 | 0 | 117 |
| 58.5 | 76 | 29 | 44 | -36 | 57 | -47 |
| 59.0 | 18 | 47 | 0 | 0 | 0 | 29 |
| 60.2 | 1 | 2 | 0 | 0 | 0 | 1 |
| 61.3 | 1 | 0 | 101 | 7 | -11 | -1 |
| 63.3 | 62 | 160 | 0 | 0 | 0 | 99 |
| 63.4 | 1 | 2 | 0 | 0 | 0 | 1 |
| 63.4 | 14 | 5 | 365 | 44 | -70 | -8 |
| 64.6 | 177 | 68 | 207 | 119 | -191 | -110 |
| 67.0 | 4 | 10 | 0 | 0 | 0 | 7 |
| 68.4 | 13 | 33 | 0 | 0 | 0 | 20 |
| 68.6 | 161 | 62 | 0 | 2 | -4 | -100 |
| 70.4 | 58 | 22 | 592 | -115 | 185 | -36 |
| 71.0 | 3 | 7 | 0 | 0 | 0 | 4 |
| 71.3 | 69 | 178 | 0 | 0 | 0 | 110 |
| 73.1 | 110 | 42 | 169 | -85 | 136 | -68 |
| 73.6 | 1526 | 587 | 347 | -451 | 727 | -947 |
| 74.9 | 989 | 382 | 724 | 526 | -846 | -615 |
| 75.9 | 89 | 35 | 1820 | 251 | -403 | -56 |
| 76.1 | 9 | 23 | 0 | 0 | 0 | 14 |
| 79.5 | 1393 | 536 | 704 | -614 | 990 | -864 |
| 79.6 | 313 | 811 | 0 | -1 | 0 | 504 |
| 80.8 | 537 | 1393 | 0 | -1 | -1 | 865 |
| 82.6 | 299 | 115 | 542 | -249 | 402 | -185 |
| 82.9 | 77 | 199 | 0 | 0 | 0 | 123 |
| 85.2 | 94 | 36 | 185 | -82 | 132 | -58 |
| 85.8 | 758 | 1967 | 0 | -1 | -1 | 1221 |
| 85.9 | 210 | 81 | 697 | 238 | -383 | -131 |
| 87.9 | 25 | 66 | 0 | 0 | 0 | 41 |
| 100.6 | 0 | 0 | 24 | -1 | 2 | 0 |
| 101.6 | 6 | 14 | 0 | 0 | 0 | 9 |
| 106.7 | 53 | 20 | 37 | 27 | -44 | -33 |
| 111.0 | 26 | 68 | 0 | 0 | 0 | 42 |
| 119.6 | 16 | 41 | 0 | 0 | 0 | 25 |
| 123.8 | 42 | 16 | 66 | -33 | 53 | -26 |
| 131.3 | 1 | 3 | 0 | 0 | 0 | 2 |
| 131.7 | 445 | 172 | 149 | 160 | -258 | -276 |
| 133.9 | 101 | 39 | 416 | 127 | -205 | -63 |
| 134.8 | 13 | 33 | 0 | 0 | 0 | 21 |
| 140.2 | 6 | 16 | 0 | 0 | 0 | 10 |
| 142.9 | 4318 | 1662 | 1196 | -1410 | 2273 | -2679 |
| 144.2 | 2222 | 859 | 6172 | 2303 | -3703 | -1382 |
| 146.8 | 1692 | 4391 | 0 | -3 | -2 | 2726 |
| 147.2 | 466 | 180 | 1 | -12 | 20 | -289 |
| 149.2 | 20 | 51 | 0 | 0 | 0 | 32 |
| 151.3 | 41 | 106 | 0 | 0 | 0 | 66 |
| 151.6 | 951 | 367 | 728 | 517 | -832 | -591 |
| 163.1 | 556 | 215 | 806 | 416 | -669 | -345 |
| 163.4 | 27 | 69 | 0 | 0 | 0 | 43 |
| 178.5 | 1398 | 3628 | 0 | -2 | -1 | 2252 |
| 178.8 | 33 | 13 | 40 | 22 | -36 | -20 |
| 187.0 | 799 | 307 | 1854 | -754 | 1217 | -495 |
| 189.0 | 3 | 9 | 0 | 0 | 0 | 6 |
| 198.6 | 23 | 9 | 2 | -4 | 6 | -14 |
| 199.0 | 907 | 2353 | 0 | -2 | -1 | 1461 |
| 203.8 | 237 | 90 | 3977 | -600 | 970 | -146 |
| 208.0 | 1 | 2 | 0 | 0 | 0 | 1 |
| ε∞ | 3.785 | 3.843 | 3.805 | -0.003 | 0.005 | 0.058 |

Each line is a damped oscillator, which adds S/(ω₀² − ω² − iγω) to ε∞. A harmonic calculation gives no γ, so for drawing and tabulating the curves it is set to 3 cm⁻¹ plus 2% of ω₀, which is a setting and not a result. The peaks' heights rest on that, and their areas don't. With the complex index N = √ε, the reflectivity at normal incidence is |(N − 1)/(N + 1)|² and the absorption coefficient is 4πω Im N, with ω in cm⁻¹. Where a line is strong enough for its longitudinal frequency to lie well above it compared with the damping, the real part of the permittivity along its polarisation is negative over much of the range between the two, so light of that polarisation is strongly reflected there (a reststrahlen band), with a peak reflectivity that depends on the assumed damping. The permittivity has off-diagonal entries, which mix the polarisations, so these curves from its diagonal are approximate.

| cm⁻¹ | ε xx (real, imaginary) | ε yy (real, imaginary) | ε zz (real, imaginary) | Reflectivity along x, y, z (%) | Mean absorption (cm⁻¹) |
| --- | --- | --- | --- | --- | --- |
| 4 | 6.47, 0.02 | 6.57, 0.02 | 7.01, 0.05 | 19.0 19.3 20.4 | 0.283 |
| 8 | 6.54, 0.06 | 6.64, 0.05 | 7.19, 0.18 | 19.2 19.4 20.9 | 1.80 |
| 12 | 6.65, 0.14 | 6.77, 0.13 | 6.97, 0.44 | 19.5 19.8 20.4 | 6.77 |
| 16 | 6.81, 0.29 | 6.93, 0.29 | 7.47, 0.50 | 19.9 20.2 21.6 | 13.6 |
| 20 | 6.77, 0.67 | 6.81, 0.55 | 7.10, 1.60 | 19.9 20.0 21.4 | 44.6 |
| 24 | 6.74, 0.99 | 7.08, 0.76 | 6.04, 1.07 | 20.0 20.7 18.2 | 55.3 |
| 28 | 6.44, 0.93 | 6.86, 0.89 | 6.50, 0.79 | 19.2 20.3 19.3 | 59.5 |
| 32 | 6.21, 0.99 | 6.68, 1.45 | 6.90, 0.48 | 18.6 20.2 20.2 | 76.3 |
| 36 | 6.43, 0.72 | 6.64, 1.13 | 7.92, 0.98 | 19.1 19.9 22.9 | 80.3 |
| 40 | 6.61, 0.92 | 6.89, 1.25 | 7.02, 3.14 | 19.6 20.6 23.1 | 167 |
| 44 | 6.49, 1.13 | 6.39, 2.09 | 5.62, 1.69 | 19.5 20.2 17.8 | 181 |
| 48 | 6.76, 1.48 | 5.91, 2.63 | 7.01, 1.58 | 20.5 20.0 21.1 | 223 |
| 52 | 6.86, 1.74 | 5.98, 1.62 | 6.88, 2.40 | 21.0 18.6 21.8 | 241 |
| 56 | 6.10, 1.79 | 5.66, 2.03 | 5.43, 2.83 | 19.2 18.4 19.4 | 321 |
| 60 | 6.58, 1.16 | 5.86, 1.17 | 6.45, 1.78 | 19.7 17.8 20.0 | 205 |
| 64 | 7.48, 1.75 | 6.40, 1.50 | 6.37, 2.98 | 22.4 19.6 21.6 | 319 |
| 68 | 8.55, 2.32 | 7.34, 1.59 | 7.48, 2.48 | 25.1 21.9 23.1 | 323 |
| 72 | 9.95, 5.77 | 8.20, 3.29 | 7.97, 5.08 | 31.2 25.5 27.8 | 695 |
| 76 | 4.05, 7.05 | 7.10, 4.34 | 3.08, 8.95 | 29.8 25.3 35.3 | 1273 |
| 80 | 2.49, 7.75 | 5.82, 8.51 | 1.30, 4.70 | 32.9 33.1 25.2 | 1514 |
| 84 | 0.97, 4.40 | 2.58, 6.26 | 1.43, 3.57 | 24.9 28.5 19.7 | 1364 |
| 88 | 0.04, 2.33 | -0.94, 3.79 | 0.57, 1.85 | 21.0 33.7 13.5 | 1274 |
| 92 | 1.46, 0.81 | 0.81, 1.13 | 1.77, 0.67 | 3.2 6.5 3.3 | 427 |
| 96 | 2.38, 0.45 | 1.99, 0.56 | 2.56, 0.39 | 4.9 3.7 5.6 | 186 |
| 100 | 2.98, 0.33 | 2.69, 0.38 | 3.06, 0.32 | 7.2 6.1 7.6 | 125 |
| 104 | 3.42, 0.30 | 3.16, 0.30 | 3.42, 0.26 | 9.0 8.0 9.0 | 103 |
| 108 | 3.70, 0.31 | 3.52, 0.30 | 3.68, 0.25 | 10.1 9.4 10.0 | 101 |
| 112 | 3.99, 0.27 | 3.75, 0.31 | 3.98, 0.20 | 11.1 10.3 11.1 | 93.3 |
| 116 | 4.33, 0.26 | 4.05, 0.25 | 4.29, 0.21 | 12.4 11.3 12.2 | 84.7 |
| 120 | 4.69, 0.32 | 4.32, 0.29 | 4.62, 0.27 | 13.6 12.4 13.4 | 105 |
| 124 | 5.08, 0.45 | 4.64, 0.32 | 4.94, 0.42 | 15.0 13.4 14.5 | 138 |
| 128 | 5.64, 0.69 | 5.06, 0.43 | 5.41, 0.56 | 16.8 14.9 16.0 | 193 |
| 132 | 5.97, 1.37 | 5.43, 0.77 | 5.91, 1.15 | 18.3 16.2 18.0 | 375 |
| 136 | 6.72, 1.64 | 6.03, 1.03 | 6.26, 1.55 | 20.5 18.2 19.3 | 473 |
| 140 | 8.35, 4.13 | 7.21, 2.37 | 7.78, 3.35 | 26.9 22.4 24.8 | 1007 |
| 144 | 3.56, 8.62 | 6.00, 5.72 | 3.93, 8.70 | 34.1 26.9 34.0 | 2681 |
| 148 | -0.14, 4.95 | 0.98, 5.70 | 0.02, 3.52 | 31.5 29.7 25.9 | 2770 |
| 152 | 0.17, 2.60 | 0.76, 2.23 | 0.98, 1.94 | 21.0 14.7 11.7 | 1764 |
| 156 | 0.96, 1.14 | 1.74, 0.96 | 1.69, 0.94 | 5.9 4.5 4.3 | 793 |
| 160 | 1.87, 0.84 | 2.56, 0.67 | 2.46, 0.84 | 4.3 6.1 6.2 | 520 |
| 164 | 2.00, 0.91 | 2.92, 0.69 | 2.30, 1.03 | 4.9 7.5 6.2 | 581 |
| 168 | 2.34, 0.51 | 3.39, 0.56 | 2.50, 0.47 | 4.9 9.1 5.5 | 329 |
| 172 | 2.84, 0.51 | 4.03, 0.83 | 2.91, 0.32 | 6.9 11.8 7.0 | 325 |
| 176 | 3.22, 1.00 | 4.50, 2.15 | 3.27, 0.33 | 9.3 15.8 8.4 | 633 |
| 180 | 2.44, 1.27 | 2.04, 2.75 | 3.62, 0.47 | 7.6 14.5 9.9 | 1017 |
| 184 | 2.60, 0.81 | 2.07, 1.11 | 3.97, 1.01 | 6.6 5.9 11.9 | 674 |
| 188 | 2.42, 0.85 | 2.48, 0.77 | 3.03, 1.54 | 6.1 6.1 10.2 | 740 |
| 192 | 2.58, 0.47 | 2.95, 0.64 | 3.03, 0.73 | 5.8 7.5 8.0 | 435 |
| 196 | 2.88, 0.58 | 3.36, 1.16 | 3.58, 0.70 | 7.2 10.1 10.0 | 548 |
| 200 | 2.55, 0.80 | 2.25, 1.72 | 4.10, 1.41 | 6.4 9.2 13.0 | 948 |
| 204 | 2.44, 0.46 | 2.00, 0.71 | 2.71, 2.84 | 5.2 4.2 15.0 | 1004 |
| 208 | 2.55, 0.22 | 2.30, 0.32 | 1.59, 1.22 | 5.4 4.4 5.7 | 547 |
| 212 | 2.71, 0.12 | 2.53, 0.18 | 2.02, 0.49 | 6.0 5.3 3.6 | 235 |
| 216 | 2.82, 0.08 | 2.70, 0.12 | 2.35, 0.26 | 6.4 5.9 4.6 | 132 |
| 220 | 2.91, 0.06 | 2.82, 0.09 | 2.57, 0.16 | 6.8 6.4 5.4 | 88.3 |
| 224 | 2.98, 0.05 | 2.92, 0.07 | 2.72, 0.11 | 7.1 6.8 6.0 | 65.3 |
| 228 | 3.04, 0.04 | 2.99, 0.06 | 2.83, 0.09 | 7.3 7.2 6.5 | 51.3 |
| 232 | 3.09, 0.04 | 3.06, 0.05 | 2.92, 0.07 | 7.5 7.4 6.9 | 42.0 |
| 236 | 3.13, 0.03 | 3.11, 0.04 | 2.99, 0.05 | 7.7 7.6 7.2 | 35.5 |
| 240 | 3.17, 0.03 | 3.16, 0.03 | 3.05, 0.05 | 7.9 7.8 7.4 | 30.6 |

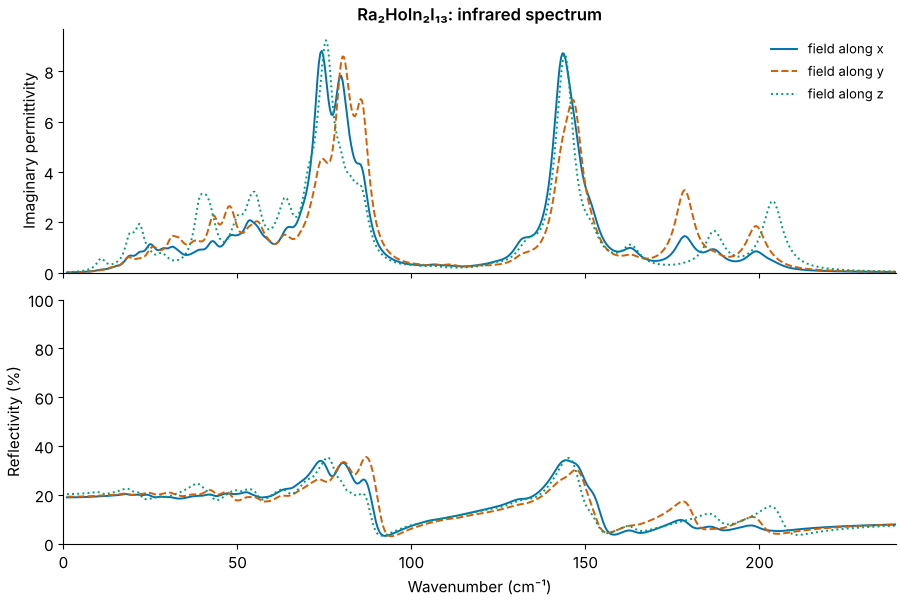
The imaginary permittivity (top) and the reflectivity at normal incidence (bottom) of polymorph S1 of Ra2HoIn2I13, for light polarised along each Cartesian axis. Each line has an assumed width of 3 cm⁻¹ plus 2% of its frequency.

Without damping, the widest bands of negative permittivity are 86–89 cm⁻¹ along x; 86–91 cm⁻¹ along y; 144–149 cm⁻¹ along z.

## Error bars

The whole strength is 1159 ± 79 km/mol per formula unit. Worked out again, it changes by 78.9 with the Born charges raised by the program's estimate of their error.

The error bars are numerical, and rounded up. They leave out the functional's own error, which is usually the larger, and all effects of temperature.

## Limits

Widths are assumed. Overtones, combinations, free carriers and the shifts that a powder's grains cause are left out.
